# Compression and biaxial strain: BaSrHgPbO4, polymorph F1

The nominal charges in BaSrHgPbO4 are Ba +2, Sr +2, Hg +2, Pb +2 and O -2.

## Compression and biaxial strain of BaSrHgPbO4, polymorph F1

The elastic constants hold for small strains. These calculations go further, to see how the crystal stiffens under pressure, which of its bonds give way, and what it would cost to hold it to a substrate. They also follow its gap.

The values are for this polymorph's structure F1-1.

### The set-up

The settings and the unstrained structure are those of the elastic constants: VASP with plane waves up to 600 eV and r²SCAN+rVV10, in a cell of 8 atoms with a 5×3×3 k-mesh. There is no spin polarisation or spin–orbit coupling. Normal stresses first have the finite basis's offset taken off, which the strained cells put at 0.129 GPa, with tension positive, times the unstrained volume over the cell's own. The unstrained cell keeps a stress of -0.004 -0.012 -0.003 0.000 0.000 0.000 GPa, with tension positive and in the order xx, yy, zz, yz, xz, xy. All pressures, stresses and energies here are counted from the unstrained cell's. A gap is the least over the k-mesh and the two k-points at which an earlier k-mesh had its band edges, so an edge that moved elsewhere, or to another k-point that was equivalent before the strain, would be missed. The k-points are in the calculated cell's reciprocal vectors. A relaxation starts from a guess in the open learned potential PET-OMat, as far as that stays near the start, and DFT takes it to forces under 10 meV/Å, or 20 after eight points. One that doesn't get there may end by repeating its best geometry. For each point the listings have VASP's last cycle, its energy in eV and its stress, and then the largest force. The stress is in kbar, in the order xx, yy, zz, xy, yz, zx, and is positive in compression, so a tenth of the mean of the first three is a pressure in GPa. The unstrained cell's last point was:

```
DAV:   5    -0.190064398616E+03   -0.95697E-08   -0.17957E-08  1312   0.216E-03
   1 F= -.19006440E+03 E0= -.19006440E+03  d E =-.507437-126
  in kB      -1.25092    -1.17449    -1.26364     0.00000    -0.00000     0.00486
```

The levels, in eV, are:

```
on the mesh  k = 0.0000 0.3333 0.0000  highest filled 3.0024  lowest empty 5.8729
on the mesh  k = 0.0000 0.0000 0.3333  highest filled 2.8282  lowest empty 5.7562
at an edge   k = 0.1273 -0.5000 -0.0637  highest filled 3.0487  lowest empty 6.0376
at an edge   k = 0.0000 0.0000 0.5000  highest filled 2.8496  lowest empty 5.6840
```

The gap is 5.6840 − 3.0487 = 2.6353 eV.

### Under pressure

At each pressure the cell and the atoms relax to the least enthalpy, E + PV. The cell keeps its atoms and whatever symmetry it has, so a transition that needs a larger or less symmetric one would not show. Space groups are those found within 0.01 Å.

At a target of -1.00 GPa the points were:

```
point 1
DAV:  10    -0.190054277858E+03    0.11436E-07   -0.46543E-07  1864   0.877E-03
   1 F= -.19005428E+03 E0= -.19005428E+03  d E =-.353977E-41
  in kB      -9.65567   -10.42617    -9.90523     0.00000    -0.00000     0.41341
  largest force 25.1 meV/Å
point 2
DAV:  10    -0.190053242822E+03   -0.59474E-07   -0.79022E-07  2240   0.103E-02
   1 F= -.19005324E+03 E0= -.19005324E+03  d E =-.176200-117
  in kB     -11.05489   -11.04346   -11.14448    -0.00000    -0.00000    -0.09761
  largest force 6.6 meV/Å
```

The last point's cell, positions and forces are:

```
  volume of cell :      157.66
      direct lattice vectors                 reciprocal lattice vectors
     0.000000000  3.833341141  0.000000000    -0.071671556  0.260869034 -0.028250488
     2.323764730 -0.000000000 -5.895396731    -0.001365857  0.000000000 -0.170162243
    -6.998410461 -1.916670571  0.056174777    -0.143343111  0.000000000 -0.056500975

 POSITION                                       TOTAL-FORCE (eV/Angst)
 -----------------------------------------------------------------------------------
      0.10935      1.91667     -2.20526        -0.006338     -0.000000      0.001798
     -2.76739      1.91667     -0.25184        -0.000566     -0.000000      0.000043
     -4.16334      1.91667     -5.45416         0.001109     -0.000000     -0.000245
     -2.68533      0.00000     -3.41358        -0.000193     -0.000000     -0.001042
     -1.25473      0.00000     -1.30386         0.000267      0.000000      0.000156
     -4.94843     -0.00000     -0.27764        -0.001269      0.000000      0.001852
     -0.13559      1.91667     -4.17104         0.005868     -0.000000     -0.001894
     -4.00769      1.91667     -3.33194         0.001123     -0.000000     -0.000668
 -----------------------------------------------------------------------------------
    total drift:                                0.002986      0.000186      0.006100
```

The levels, in eV, are:

```
on the mesh  k = 0.0000 0.3333 0.0000  highest filled 2.8175  lowest empty 5.5831
on the mesh  k = 0.0000 0.0000 0.3333  highest filled 2.6359  lowest empty 5.5173
at an edge   k = 0.1273 -0.5000 -0.0637  highest filled 2.8550  lowest empty 5.7697
at an edge   k = 0.0000 0.0000 0.5000  highest filled 2.6504  lowest empty 5.4563
```

The gap is 5.4563 − 2.8550 = 2.6013 eV.

At a target of 1.00 GPa the points were:

```
point 1
DAV:  10    -0.190049168523E+03    0.11805E-06   -0.60275E-07  1968   0.917E-03
   1 F= -.19004917E+03 E0= -.19004917E+03  d E =-.411564E-27
  in kB       6.67707     7.80462     7.20797    -0.00000     0.00000    -1.07660
  largest force 35.1 meV/Å
point 2
DAV:  11    -0.190054262475E+03    0.10449E-06   -0.24141E-06  3032   0.223E-02
   1 F= -.19005426E+03 E0= -.19005426E+03  d E =-.397255E-24
  in kB       8.94961     8.82405     8.50689    -0.00000     0.00000    -0.09485
  largest force 24.2 meV/Å
point 3
DAV:  11    -0.190052885300E+03   -0.87986E-07   -0.12704E-06  2220   0.134E-02
   1 F= -.19005289E+03 E0= -.19005289E+03  d E =-.181864E-23
  in kB       8.71555     8.70438     8.68971    -0.00000     0.00000    -0.00864
  largest force 5.8 meV/Å
```

The last point's cell, positions and forces are:

```
  volume of cell :      150.33
      direct lattice vectors                 reciprocal lattice vectors
    -0.000000000  3.796739332  0.000000000    -0.073266757  0.263383897 -0.027096717
     2.145701046 -0.000000000 -5.801756626     0.001931470  0.000000000 -0.171647263
    -6.796094775 -1.898369666 -0.076473418    -0.146533513  0.000000000 -0.054193434

 POSITION                                       TOTAL-FORCE (eV/Angst)
 -----------------------------------------------------------------------------------
      0.16660      1.89837     -2.23379         0.000295      0.000000      0.000827
     -2.70368      1.89837     -0.34564        -0.000086     -0.000000     -0.001585
     -4.25147      1.89837     -5.42500         0.000802      0.000000      0.000075
     -2.66559      0.00000     -3.43018         0.000621     -0.000000     -0.000861
     -1.22272     -0.00000     -1.36174         0.001684     -0.000000     -0.001167
     -4.81722      0.00000     -0.32304         0.000564     -0.000000     -0.000477
     -0.16144      1.89837     -4.18984        -0.004352      0.000000      0.003892
     -4.01180      1.89837     -3.30279         0.000472     -0.000000     -0.000705
 -----------------------------------------------------------------------------------
    total drift:                               -0.004006      0.000053      0.000293
```

The levels, in eV, are:

```
on the mesh  k = -0.2000 0.3333 0.0000  highest filled 3.2157  lowest empty 6.6761
on the mesh  k = 0.0000 0.0000 0.3333  highest filled 3.0447  lowest empty 6.0149
at an edge   k = 0.1273 -0.5000 -0.0637  highest filled 3.2646  lowest empty 6.3415
at an edge   k = 0.0000 0.0000 0.5000  highest filled 3.0772  lowest empty 5.9278
```

The gap is 5.9278 − 3.2646 = 2.6632 eV.

At a target of 2.00 GPa the points were:

```
point 1
DAV:  10    -0.190015330155E+03    0.14556E-06   -0.54743E-07  1936   0.933E-03
   1 F= -.19001533E+03 E0= -.19001533E+03  d E =-.966645E-19
  in kB      15.50201    17.25045    15.93446    -0.00000    -0.00000    -1.62123
  largest force 55.9 meV/Å
point 2
DAV:  11    -0.190020861812E+03   -0.30558E-06   -0.11536E-06  2482   0.129E-02
   1 F= -.19002086E+03 E0= -.19002086E+03  d E =-.582822E-42
  in kB      18.92230    18.65588    18.34890     0.00000    -0.00000    -0.27025
  largest force 17.5 meV/Å
point 3
DAV:   8    -0.190021650179E+03    0.35607E-07   -0.20900E-06  2920   0.204E-02
   1 F= -.19002165E+03 E0= -.19002165E+03  d E =-.726260E-41
  in kB      18.73465    18.68598    18.74021     0.00000    -0.00000    -0.05777
  largest force 5.4 meV/Å
point 4
DAV:  11    -0.190023514861E+03   -0.12382E-06   -0.27374E-07  1854   0.806E-03
   1 F= -.19002351E+03 E0= -.19002351E+03  d E =-.444273E-41
  in kB      18.78552    18.94921    19.23814    -0.00000     0.00000     0.12324
  largest force 28.7 meV/Å
point 5
DAV:  10    -0.190022417499E+03    0.23524E-06   -0.14349E-06  2504   0.160E-02
   1 F= -.19002242E+03 E0= -.19002242E+03  d E =-.277783E-39
  in kB      18.74629    18.77618    18.74172    -0.00000    -0.00000    -0.02157
  largest force 3.9 meV/Å
```

The last point's cell, positions and forces are:

```
  volume of cell :      147.05
      direct lattice vectors                 reciprocal lattice vectors
    -0.000000014  3.783770176 -0.000000005    -0.074084353  0.264286664 -0.026494364
     2.059289878  0.000000000 -5.758249577     0.003637423 -0.000000000 -0.172363056
    -6.698509630 -1.891885113 -0.141360399    -0.148168704 -0.000000001 -0.052988727

 POSITION                                       TOTAL-FORCE (eV/Angst)
 -----------------------------------------------------------------------------------
      0.19359      1.89189     -2.25013        -0.000649     -0.000000     -0.000271
     -2.67311      1.89189     -0.39221         0.001918      0.000000     -0.002023
     -4.29764      1.89189     -5.41123        -0.002713     -0.000000      0.002129
     -2.65471     -0.00000     -3.43947        -0.000980     -0.000000      0.000221
     -1.20533     -0.00000     -1.39290        -0.000545     -0.000000      0.000015
     -4.75718     -0.00000     -0.34311         0.000142      0.000000      0.000591
     -0.17484      1.89189     -4.20233         0.003817      0.000000     -0.000731
     -4.01032      1.89189     -3.28786        -0.000991     -0.000000      0.000071
 -----------------------------------------------------------------------------------
    total drift:                               -0.003561     -0.000070      0.001472
```

The levels, in eV, are:

```
on the mesh  k = -0.2000 0.3333 0.0000  highest filled 3.4423  lowest empty 6.9078
on the mesh  k = 0.0000 0.0000 0.3333  highest filled 3.2539  lowest empty 6.2554
at an edge   k = 0.1273 -0.5000 -0.0637  highest filled 3.4795  lowest empty 6.6264
at an edge   k = 0.0000 0.0000 0.5000  highest filled 3.2981  lowest empty 6.1543
```

The gap is 6.1543 − 3.4795 = 2.6748 eV.

At a target of 4.00 GPa the points were:

```
point 1
DAV:  10    -0.189923497329E+03    0.28769E-06   -0.10950E-06  2400   0.114E-02
   1 F= -.18992350E+03 E0= -.18992350E+03  d E =-.725097E-22
  in kB      33.61370    36.36023    34.36244     0.00000    -0.00000    -2.16515
  largest force 82.2 meV/Å
point 2
DAV:   9    -0.189923257038E+03   -0.32997E-06   -0.21695E-06  2910   0.215E-02
   1 F= -.18992326E+03 E0= -.18992326E+03  d E =-.346424E-46
  in kB      38.77998    38.69959    38.09565     0.00000    -0.00000    -0.27162
  largest force 19.6 meV/Å
point 3
DAV:   8    -0.189923043163E+03   -0.11991E-06   -0.70697E-07  2480   0.925E-03
   1 F= -.18992304E+03 E0= -.18992304E+03  d E =-.965432E-45
  in kB      38.75224    38.74492    38.73926     0.00000    -0.00000    -0.00707
  largest force 3.4 meV/Å
```

The last point's cell, positions and forces are:

```
  volume of cell :      141.66
      direct lattice vectors                 reciprocal lattice vectors
     0.000000000  3.761945533 -0.000000000    -0.075551172  0.265819904 -0.025568399
     1.925651635  0.000000000 -5.690041076     0.006319561 -0.000000000 -0.173606959
    -6.537494388 -1.880972766 -0.237974885    -0.151102344 -0.000000000 -0.051136797

 POSITION                                       TOTAL-FORCE (eV/Angst)
 -----------------------------------------------------------------------------------
      0.23309      1.88097     -2.27573         0.000564     -0.000000      0.001910
     -2.62021      1.88097     -0.46740        -0.003150     -0.000000      0.001302
     -4.36642      1.88097     -5.38095         0.002104      0.000000     -0.001423
     -2.63042      0.00000     -3.45140         0.002326      0.000000     -0.000442
     -1.17541      0.00000     -1.44315        -0.001195     -0.000000      0.000244
     -4.66024     -0.00000     -0.36775         0.000548      0.000000     -0.001584
     -0.18711      1.88097     -4.22494        -0.001828     -0.000000      0.000331
     -3.99664      1.88097     -3.25555         0.000630      0.000000     -0.000337
 -----------------------------------------------------------------------------------
    total drift:                                0.001341     -0.000140     -0.000355
```

The levels, in eV, are:

```
on the mesh  k = -0.2000 0.3333 0.0000  highest filled 3.8540  lowest empty 7.3034
on the mesh  k = 0.0000 0.0000 0.3333  highest filled 3.6251  lowest empty 6.6661
at an edge   k = 0.1273 -0.5000 -0.0637  highest filled 3.8790  lowest empty 7.1016
at an edge   k = 0.0000 0.0000 0.5000  highest filled 3.6905  lowest empty 6.5417
```

The gap is 6.5417 − 3.8790 = 2.6627 eV.

At a target of 7.00 GPa the points were:

```
point 1
DAV:  10    -0.189749069389E+03    0.31217E-06   -0.82607E-07  2144   0.105E-02
   1 F= -.18974907E+03 E0= -.18974907E+03  d E =-.786870E-45
  in kB      61.42410    64.67191    62.67734    -0.00000    -0.00000    -2.68459
  largest force 98.3 meV/Å
point 2
DAV:   9    -0.189730844147E+03   -0.39910E-06   -0.21627E-06  2930   0.241E-02
   1 F= -.18973084E+03 E0= -.18973084E+03  d E =-.125491E-35
  in kB      68.70409    68.99843    68.24782    -0.00000    -0.00000    -0.25141
  largest force 19.1 meV/Å
point 3
DAV:   8    -0.189731822322E+03   -0.95983E-07   -0.23523E-06  3032   0.152E-02
   1 F= -.18973182E+03 E0= -.18973182E+03  d E =-.219417E-30
  in kB      68.56678    68.66117    68.57134    -0.00000    -0.00000    -0.04753
  largest force 2.8 meV/Å
```

The last point's cell, positions and forces are:

```
  volume of cell :      136.03
      direct lattice vectors                 reciprocal lattice vectors
    -0.000000014  3.727499849 -0.000000005    -0.077115280  0.268276335 -0.024861309
     1.814538893  0.000000000 -5.628371199     0.008519307 -0.000000000 -0.174924743
    -6.383568818 -1.863749950 -0.310897036    -0.154230559 -0.000000001 -0.049722617

 POSITION                                       TOTAL-FORCE (eV/Angst)
 -----------------------------------------------------------------------------------
      0.25759      1.86375     -2.28616         0.000241      0.000000      0.000539
     -2.57253      1.86375     -0.52556        -0.001532     -0.000000      0.002304
     -4.40292      1.86375     -5.34522         0.002077      0.000000     -0.000469
     -2.58411     -0.00000     -3.46178         0.001795      0.000000      0.000024
     -1.14833     -0.00000     -1.47508         0.000248     -0.000000     -0.000814
     -4.56486     -0.00000     -0.39285        -0.000389     -0.000000     -0.001123
     -0.20341      1.86375     -4.23262        -0.002109     -0.000000      0.000222
     -3.95816      1.86375     -3.22335        -0.000332     -0.000000     -0.000682
 -----------------------------------------------------------------------------------
    total drift:                               -0.002715      0.000012      0.003241
```

The levels, in eV, are:

```
on the mesh  k = 0.0000 0.3333 0.3333  highest filled 4.3259  lowest empty 7.3548
on the mesh  k = 0.0000 0.0000 0.3333  highest filled 4.0354  lowest empty 7.1104
at an edge   k = 0.1273 -0.5000 -0.0637  highest filled 4.3369  lowest empty 7.5844
at an edge   k = 0.0000 0.0000 0.5000  highest filled 4.1190  lowest empty 6.9674
```

The gap is 6.9674 − 4.3369 = 2.6305 eV.

Together, the points are:

| pressure (GPa) | volume (Å³/atom) | energy (meV/atom) | a, b, c (Å) | space group | gap (eV) | Ba–O (Å) | Hg–O (Å) | Pb–O (Å) | Sr–O (Å) |
| --- | --- | --- | --- | --- | --- | --- | --- | --- | --- |
| -0.988 | 19.707 | 1.39 | 13.9973, 3.8333, 6.3368 | Cm | 2.601 | 2.7309 | 1.9905 | 2.2626 | 2.5581 |
| 0.000 | 19.249 | 0.00 | 13.8052, 3.8120, 6.2660 | Cm | 2.635 | 2.7141 | 1.9898 | 2.2627 | 2.5447 |
| 0.996 | 18.791 | 1.44 | 13.5931, 3.7967, 6.1858 | Cm | 2.663 | 2.7000 | 1.9903 | 2.2657 | 2.5334 |
| 2.005 | 18.381 | 5.25 | 13.4000, 3.7838, 6.1154 | Cm | 2.675 | 2.6882 | 1.9918 | 2.2692 | 2.5237 |
| 4.009 | 17.708 | 17.67 | 13.0836, 3.7619, 6.0071 | Cm | 2.663 | 2.6710 | 1.9960 | 2.2745 | 2.5068 |
| 7.000 | 17.004 | 41.57 | 12.7823, 3.7275, 5.9136 | Cm | 2.631 | 2.6484 | 2.0000 | 2.2745 | 2.4844 |

By 7.00 GPa the crystal's lengths have changed by -4.05% on average, and its mean bond lengths by -2.42% for Ba–O, +0.51% for Hg–O, +0.52% for Pb–O and -2.37% for Sr–O. The columns of bonds follow the same pairs of atoms at every pressure, those that at rest are within 1.2 times an atom's nearest distance and under 1 Å longer than the sum of the covalent radii, or else under 1.1 times that sum, counting only a cation's distances to anions. No kind of bond shortens nearly as much as the cell, so the volume is lost largely by bending or from the spaces between the polyhedra.

The Birch–Murnaghan equation of third order is P = (3K/2)(x⁷ − x⁵)[1 + (3/4)(K′ − 4)(x² − 1)], with x = (V₀/V)^(1/3). With V₀ held at 19.249 Å³/atom, a fit to 6 points gives K = 38.0 ± 2.1 GPa and K′ = 6.33 ± 1.10, where the error bars are the standard errors of the fit. It returns the pressures -0.830 0.000 0.987 2.026 4.120 6.948 GPa, and misses none by more than 0.158. The same equation fitted to the energies, with V₀ free, gives V₀ = 19.241 Å³/atom, K = 37.7 GPa and K′ = 6.37. A single crystal under pressure has the same stress everywhere, so K should equal Reuss's bound from the elastic tensor, which is 41.3 GPa.

The parabola through the three points nearest to zero pressure gives the gap a slope of +31.2 ± 6.5 meV/GPa. Against the logarithm of the volume the slope, which is the gap's deformation potential, is -1.30 ± 0.05 eV. The error bar is the largest change as further points join the fit.

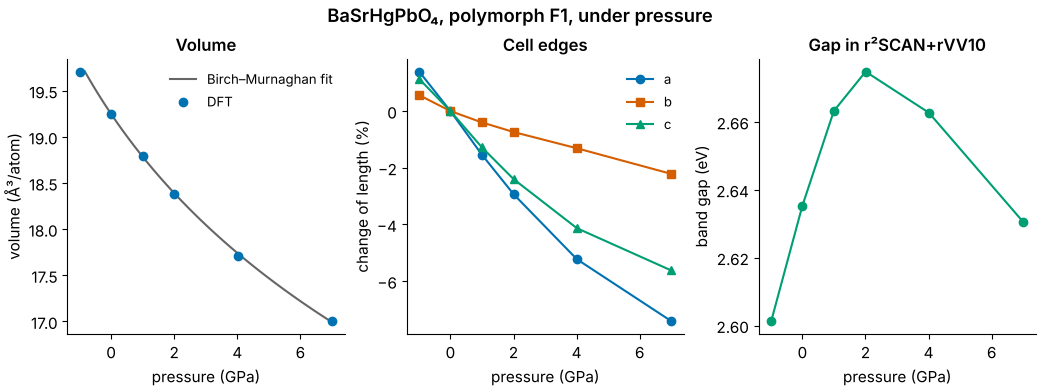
The volume of polymorph F1 against pressure (left), and the change in its cell's edges (middle) and its gap in DFT (right). That is the conventional Cm cell of these runs, whose a, b and c at rest are 13.81, 3.81 and 6.27 Å. At 7.00 GPa the volume is 11.7% smaller than at rest.

### As a strained film

The (1 0 0) planes are the lattice's most widely spaced, with the normal (0.93, 0.00, 0.36), and are the one orientation tried for a film. That plane is stretched or squeezed equally in all directions, as a substrate would hold it, with a positive misfit for a stretch, while the atoms, the thickness and the tilt of the cell's third axis relax. The cell is bulk crystal, with no surface or interface.

At a misfit of -3.0% the points were:

```
point 1
DAV:  10    -0.189979554582E+03    0.57524E-07   -0.95031E-07  2296   0.992E-03
   1 F= -.18997955E+03 E0= -.18997955E+03  d E =-.450843E-17
  in kB      -1.54198    28.43548    17.96520     0.00000    -0.00000   -10.40419
  largest force 60.7 meV/Å
point 2
DAV:   8    -0.189981596595E+03   -0.29761E-06   -0.36458E-06  3296   0.326E-02
   1 F= -.18998160E+03 E0= -.18998160E+03  d E =-.323920E-17
  in kB       2.70840    31.42965    23.22782     0.00000    -0.00000    -9.55917
  largest force 16.6 meV/Å
point 3
DAV:   7    -0.189981636240E+03   -0.66046E-07   -0.11678E-06  2572   0.122E-02
   1 F= -.18998164E+03 E0= -.18998164E+03  d E =-.561511E-45
  in kB       2.32387    31.19701    22.96411     0.00000    -0.00000    -9.50811
  largest force 2.9 meV/Å
```

The last point's cell, positions and forces are:

```
  volume of cell :      147.08
      direct lattice vectors                 reciprocal lattice vectors
     0.000000000  3.697614400 -0.000000000    -0.071760918  0.270444641 -0.026235164
     2.087086459  0.000000000 -5.708797612     0.004720192 -0.000000000 -0.173442574
    -6.898940120 -1.848807200 -0.187752755    -0.143521836 -0.000000000 -0.052470327

 POSITION                                       TOTAL-FORCE (eV/Angst)
 -----------------------------------------------------------------------------------
      0.19068      1.84881     -2.23347         0.001678      0.000000     -0.000741
     -2.76563      1.84881     -0.40835        -0.000562     -0.000000      0.000170
     -4.46257      1.84881     -5.41290        -0.000990     -0.000000      0.001200
     -2.74334      0.00000     -3.43644        -0.001016     -0.000000      0.000185
     -1.24975      0.00000     -1.37691        -0.001828     -0.000000      0.000455
     -4.90248     -0.00000     -0.39118         0.001748      0.000000     -0.001124
     -0.20971      1.84881     -4.17652         0.002826      0.000000     -0.000829
     -4.14096      1.84881     -3.29590        -0.001855     -0.000000      0.000684
 -----------------------------------------------------------------------------------
    total drift:                               -0.000448     -0.000015     -0.000373
```

The levels, in eV, are:

```
on the mesh  k = -0.2000 0.3333 0.0000  highest filled 3.4232  lowest empty 6.9243
on the mesh  k = 0.0000 0.0000 0.3333  highest filled 3.2270  lowest empty 6.3248
at an edge   k = 0.1273 -0.5000 -0.0637  highest filled 3.4527  lowest empty 6.6889
at an edge   k = 0.0000 0.0000 0.5000  highest filled 3.2709  lowest empty 6.2299
```

The gap is 6.2299 − 3.4527 = 2.7772 eV.

At a misfit of -1.5% the points were:

```
point 1
DAV:  10    -0.190043999339E+03    0.91455E-07   -0.49871E-07  1888   0.913E-03
   1 F= -.19004400E+03 E0= -.19004400E+03  d E =-.319423E-28
  in kB      -1.95158    12.16275     7.00506    -0.00000     0.00000    -4.69662
  largest force 29.7 meV/Å
point 2
DAV:   8    -0.190044593462E+03   -0.24729E-06   -0.68586E-07  1976   0.175E-02
   1 F= -.19004459E+03 E0= -.19004459E+03  d E =-.661660E-25
  in kB       0.55885    14.01901    10.18598    -0.00000     0.00000    -4.31392
  largest force 9.5 meV/Å
```

The last point's cell, positions and forces are:

```
  volume of cell :      150.57
      direct lattice vectors                 reciprocal lattice vectors
    -0.000000000  3.754794000  0.000000000    -0.072062526  0.266326195 -0.027001172
     2.165579513 -0.000000000 -5.779642735     0.002355170  0.000000000 -0.172138615
    -6.903030917 -1.877397000 -0.094446026    -0.144125052  0.000000000 -0.054002345

 POSITION                                       TOTAL-FORCE (eV/Angst)
 -----------------------------------------------------------------------------------
      0.15987      1.87740     -2.22277         0.008093     -0.000000     -0.005057
     -2.75274      1.87740     -0.35107        -0.003559      0.000000      0.001184
     -4.33000      1.87740     -5.42529        -0.000349      0.000000      0.001279
     -2.70746     -0.00000     -3.42846        -0.000366     -0.000000     -0.000056
     -1.24651     -0.00000     -1.34945         0.003427      0.000000      0.001089
     -4.89468     -0.00000     -0.34793        -0.003068      0.000000      0.000439
     -0.18038      1.87740     -4.17530        -0.002719      0.000000      0.001385
     -4.07347      1.87740     -3.30625        -0.001459     -0.000000     -0.000263
 -----------------------------------------------------------------------------------
    total drift:                               -0.000881      0.000101     -0.002015
```

The levels, in eV, are:

```
on the mesh  k = -0.2000 0.3333 0.0000  highest filled 3.1888  lowest empty 6.6740
on the mesh  k = 0.0000 0.0000 0.3333  highest filled 3.0132  lowest empty 6.0313
at an edge   k = 0.1273 -0.5000 -0.0637  highest filled 3.2353  lowest empty 6.3543
at an edge   k = 0.0000 0.0000 0.5000  highest filled 3.0447  lowest empty 5.9482
```

The gap is 5.9482 − 3.2353 = 2.7129 eV.

At a misfit of +1.5% the points were:

```
point 1
DAV:  10    -0.190044786258E+03    0.90276E-07   -0.44021E-07  1856   0.960E-03
   1 F= -.19004479E+03 E0= -.19004479E+03  d E =-.910734E-89
  in kB      -0.98864   -12.74942    -9.07161     0.00000    -0.00000     4.32757
  largest force 59.5 meV/Å
point 2
DAV:  11    -0.190045988454E+03   -0.37498E-06   -0.26358E-06  3208   0.166E-02
   1 F= -.19004599E+03 E0= -.19004599E+03  d E =-.161232E-77
  in kB      -3.12300   -14.90310   -12.19682     0.00000    -0.00000     3.67398
  largest force 42.3 meV/Å
point 3
DAV:  10    -0.190046469555E+03   -0.16409E-06   -0.80223E-07  2304   0.105E-02
   1 F= -.19004647E+03 E0= -.19004647E+03  d E =-.104065E-78
  in kB      -2.65726   -14.22928   -11.02752     0.00000    -0.00000     3.79069
  largest force 5.0 meV/Å
```

The last point's cell, positions and forces are:

```
  volume of cell :      157.26
      direct lattice vectors                 reciprocal lattice vectors
    -0.000000000  3.869153200  0.000000000    -0.072860973  0.258454486 -0.028509950
     2.317529014 -0.000000000 -5.922753923    -0.002145720  0.000000000 -0.169679980
    -6.896509415 -1.934576600  0.087211086    -0.145721945  0.000000000 -0.057019900

 POSITION                                       TOTAL-FORCE (eV/Angst)
 -----------------------------------------------------------------------------------
      0.11250      1.93458     -2.21037        -0.000462      0.000000      0.000569
     -2.71744      1.93458     -0.23534         0.001294     -0.000000      0.000573
     -4.06875      1.93458     -5.45360         0.000476     -0.000000     -0.000567
     -2.64042     -0.00000     -3.41358         0.000704     -0.000000     -0.001112
     -1.23339     -0.00000     -1.31104         0.000400      0.000000      0.000329
     -4.86935     -0.00000     -0.24628        -0.000036     -0.000000      0.000301
     -0.10777      1.93458     -4.17948        -0.004628     -0.000000     -0.001970
     -3.94286      1.93458     -3.33127         0.002251      0.000000      0.001877
 -----------------------------------------------------------------------------------
    total drift:                                0.000490      0.000072      0.006189
```

The levels, in eV, are:

```
on the mesh  k = 0.0000 0.3333 0.0000  highest filled 2.8520  lowest empty 5.5676
on the mesh  k = 0.0000 0.0000 0.3333  highest filled 2.6675  lowest empty 5.5023
at an edge   k = 0.1273 -0.5000 -0.0637  highest filled 2.8854  lowest empty 5.7462
at an edge   k = 0.0000 0.0000 0.5000  highest filled 2.6810  lowest empty 5.4391
```

The gap is 5.4391 − 2.8854 = 2.5537 eV.

At a misfit of +3.0% the points were:

```
point 1
DAV:  10    -0.189989697574E+03    0.26204E-06   -0.39520E-07  1864   0.922E-03
   1 F= -.18998970E+03 E0= -.18998970E+03  d E =-.777307E-45
  in kB      -0.46834   -21.96200   -13.73544     0.00000    -0.00000     8.03664
  largest force 92.0 meV/Å
point 2
DAV:  11    -0.189995799293E+03   -0.57415E-07   -0.18009E-06  2816   0.172E-02
   1 F= -.18999580E+03 E0= -.18999580E+03  d E =-.239025E-41
  in kB      -4.58126   -26.26455   -20.72583     0.00000    -0.00000     7.13489
  largest force 44.5 meV/Å
point 3
DAV:   9    -0.189996199752E+03   -0.22352E-07   -0.30712E-06  2988   0.296E-02
   1 F= -.18999620E+03 E0= -.18999620E+03  d E =-.354957E-40
  in kB      -3.82563   -25.33182   -19.00613     0.00000    -0.00000     6.94747
  largest force 5.3 meV/Å
```

The last point's cell, positions and forces are:

```
  volume of cell :      160.40
      direct lattice vectors                 reciprocal lattice vectors
     0.000000000  3.926332800  0.000000000    -0.073358948  0.254690586 -0.029294489
     2.393512786 -0.000000000 -5.993809236    -0.004366468  0.000000000 -0.168582475
    -6.887034427 -1.963166400  0.178381617    -0.146717895  0.000000000 -0.058588978

 POSITION                                       TOTAL-FORCE (eV/Angst)
 -----------------------------------------------------------------------------------
      0.09233      1.96317     -2.20446         0.001618      0.000000      0.004248
     -2.69325      1.96317     -0.17420        -0.000331     -0.000000     -0.000233
     -3.93524      1.96317     -5.46871        -0.000781      0.000000      0.000192
     -2.60953     -0.00000     -3.40595         0.001544     -0.000000     -0.001097
     -1.22450     -0.00000     -1.29696        -0.000911     -0.000000     -0.001396
     -4.85123      0.00000     -0.18773        -0.000983      0.000000      0.001754
     -0.06359      1.96317     -4.18041        -0.000923     -0.000000     -0.005195
     -3.87863      1.96317     -3.34664         0.000766      0.000000      0.001727
 -----------------------------------------------------------------------------------
    total drift:                                0.004961     -0.000180     -0.004768
```

The levels, in eV, are:

```
on the mesh  k = 0.0000 0.3333 0.0000  highest filled 2.7178  lowest empty 5.2966
on the mesh  k = 0.0000 0.0000 0.3333  highest filled 2.5269  lowest empty 5.2698
at an edge   k = 0.1273 -0.5000 -0.0637  highest filled 2.7412  lowest empty 5.4817
at an edge   k = 0.0000 0.0000 0.5000  highest filled 2.5347  lowest empty 5.2141
```

The gap is 5.2141 − 2.7412 = 2.4729 eV.

The stress that the unstrained cell keeps does work on any strain, which would favour one sign. So the strain energy is the energy less V₀ σ₀:ε, where ε is the whole strain of the relaxed cell. Together, the points are:

| misfit (%) | energy (meV/atom) | strain energy (meV/atom) | from the elastic tensor (meV/atom) | mean tension in the plane (GPa) | strain along the normal (%) | space group | gap (eV) |
| --- | --- | --- | --- | --- | --- | --- | --- |
| -3.0 | 10.35 | 10.30 | 9.33 | -3.022 | 1.51 | Cm | 2.777 |
| -1.5 | 2.48 | 2.45 | 2.33 | -1.418 | 0.78 | Cm | 2.713 |
| 0.0 | 0.00 | 0.00 | 0.00 | 0.000 | 0.00 | Cm | 2.635 |
| 1.5 | 2.24 | 2.26 | 2.33 | 1.217 | -0.87 | Cm | 2.554 |
| 3.0 | 8.52 | 8.57 | 9.33 | 2.235 | -1.81 | Cm | 2.473 |

The elastic tensor gives this plane a biaxial modulus M of 86.3 GPa, an energy of M e² per volume, and a strain along the normal of -0.55 e. The strain energies depart from that as the response stops being linear.

A strain can split a band edge or change which band it is, so the gap's slope is given for each side, from the unstrained point and the nearest other. For each 1% by which the misfit rises it is -52 ± 4 meV when squeezed and -54.4 ± 0.3 meV when stretched. The error bar is the change when the further point is used instead.

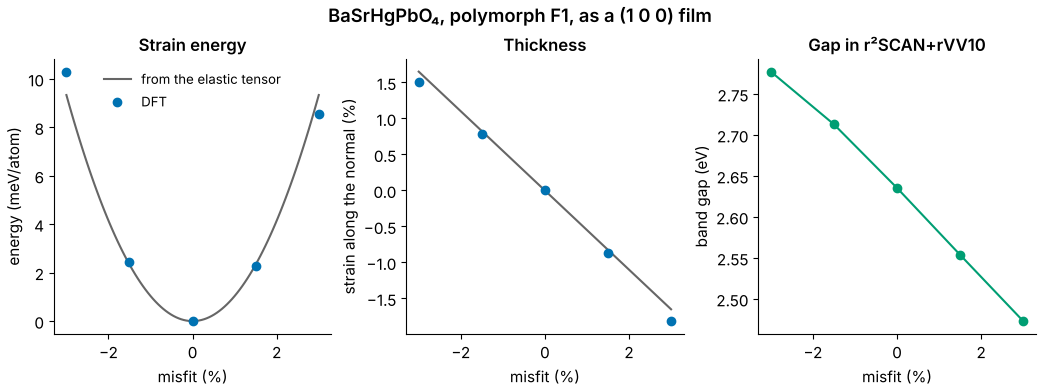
The strain energy of polymorph F1 when its (1 0 0) plane is stretched or squeezed equally in all directions (left), and its strain along the normal (middle) and its gap in DFT (right). The grey lines are what the elastic tensor predicts.

### How far to trust it

The error bars are those of the fits, and leave out the functional's error and the effect of temperature. These runs follow this polymorph alone, in its own cell and symmetry, so they would miss most transitions. These gaps are those of r²SCAN+rVV10, which are usually too small, so their changes mean more than their sizes.

Further known sources of error: the form of the fit or interpolation.
